# The orderings of Ge2Bi3Sb3F32 on framework F3

The nominal charges in Ge2Bi3Sb3F32 are Ge +4, Bi +3, Sb +5 and F -1. This lists ways in which its elements can be arranged on one framework, each relaxed, atoms and cell together. These energies come from a learned interatomic potential, not from DFT, and are for static structures at zero pressure.

Framework F3 was taken from state S3. In its cell of 40 atoms, Ge and Sb share sites, which gives 10 arrangements. With the shared sites taken as alike it has space group P1, and 1 symmetry operations map the cell on itself. Symmetry leaves 10 distinct ones, and all were relaxed.

The mean cell, in Å and degrees: a 8.189, b 9.469, c 9.736, α 76.5, β 64.9, γ 62.8
Its other atoms, in fractional coordinates:
Bi 0.727 0.450 0.431
Bi 0.095 0.127 0.595
Bi 0.253 0.325 0.071
F 0.213 0.849 0.720
F 0.951 0.144 0.862
F 0.488 0.745 0.188
F 0.094 0.224 0.016
F 0.177 0.371 0.545
F 0.354 0.112 0.693
F 0.402 0.523 0.408
F 0.501 0.198 0.834
F 0.955 0.476 0.190
F 0.816 0.341 0.633
F 0.256 0.449 0.259
F 0.574 0.744 0.412
F 0.268 0.634 0.951
F 0.170 0.470 0.865
F 0.604 0.901 0.819
F 0.599 0.229 0.085
F 0.745 0.304 0.247
F 0.934 0.760 0.888
F 0.425 0.062 0.382
F 0.861 0.033 0.662
F 0.353 0.056 0.152
F 0.712 0.891 0.155
F 0.719 0.942 0.521
F 0.900 0.581 0.467
F 0.774 0.424 0.971
F 0.224 0.921 0.421
F 0.068 0.660 0.622
F 0.035 0.239 0.376
F 0.609 0.240 0.548
F 0.105 0.748 0.331
F 0.937 0.025 0.134
F 0.419 0.562 0.665
The shared sites:
1 0.151 0.561 0.432
2 0.184 0.666 0.800
3 0.604 0.060 0.680
4 0.841 0.224 0.056
5 0.476 0.896 0.276

Each line gives the elements on the shared sites in that order, the space group before relaxing if it isn't P1, the number of arrangements that symmetry makes the same as this one, the relaxed volume in Å³/atom, and the energy in meV per atom above the lowest state of Ge2Bi3Sb3F32 that the search found. 

Sb Ge Sb Ge Sb, ×1, 15.27, +6.2
Sb Ge Ge Sb Sb, ×1, 15.38, +14.5
Ge Ge Sb Sb Sb, ×1, 14.80, +2.1
Sb Ge Sb Sb Ge, ×1, 15.12, +6.9
Ge Sb Sb Ge Sb, ×1, 15.16, +12.4
Ge Sb Ge Sb Sb, ×1, 15.59, +18.2
Sb Sb Ge Ge Sb, ×1, 15.39, +29.8
Sb Sb Sb Ge Ge, ×1, 15.09, +26.7
Sb Sb Ge Sb Ge, ×1, 15.45, +38.5
Ge Sb Sb Sb Ge, ×1, 14.84, +10.7

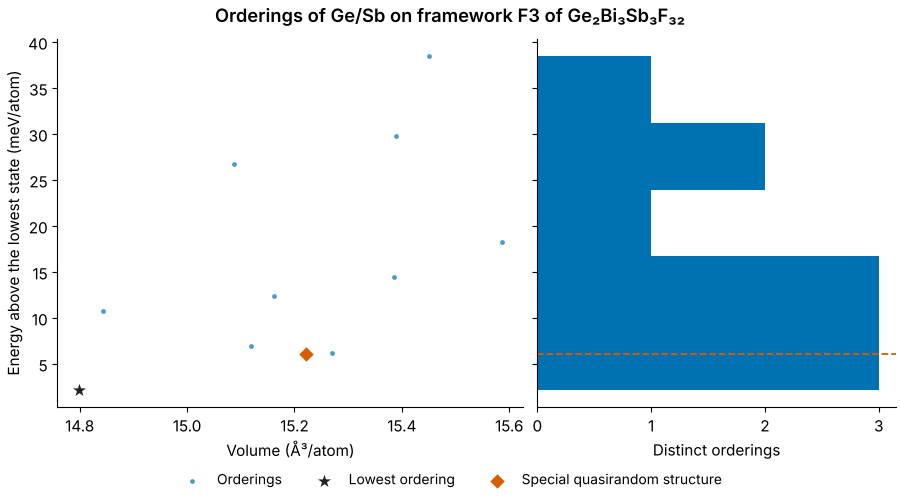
The 10 distinct orderings of Ge/Sb in the 40-atom cell of framework F3 lie from +2.1 to +38.5 meV/atom once relaxed. The special quasirandom structure lies at +6.1. The mean over all arrangements is +16.6.
